# Thermal conductivity of the lattice: La2GaCu10Si5Sb6, polymorph F1

La2GaCu10Si5Sb6 is treated as an alloy, with no charges.

The phonons here are calculated in the learned interatomic potential that was used for the structure search.

Phonons carry heat in two ways. Each mode travels as a particle until it is scattered, which gives κ = Σ c·v·v·τ/V from its heat capacity c, group velocity v and lifetime τ. Where branches lie closer together than their widths, heat also passes between them like a wave. That second part, the coherence, comes from the terms of the Green–Kubo formula that join two different branches at one wave vector, each weighted by a Lorentzian of their difference in frequency with the sum of their widths. It is negligible in simple crystals, but its share grows with temperature, and it can dominate in large or soft cells. Both need the modes' widths, and so the cubic part of the energy.

Polymorph F1's values are those of ordering F1-1 (Cm, 24 atoms) alone. It stands for 100% of the weight at 300 K, which is its own and that of any other orderings that weren't calculated and are assigned to it. It is periodic, so disorder among the sites isn't included.

## Polymorph F1

The structure (24 atoms in the primitive cell) is at rest in the potential, and its harmonic constants come from a supercell of 2280 atoms.

### How anharmonic it is

Six supercells were drawn at each temperature from the harmonic phonons' own distribution of displacements, with zero-point motion and without modes under 0.3 THz. The measure is the rms of the force that the harmonic constants miss, over the rms of the whole force. The test's supercell is smaller than the phonons', and has harmonic constants of its own. Perturbation theory is taken here to be rough where that passes 0.4.

| T (K) | All atoms | Si | Cu | Ga | Sb | La |
| --- | --- | --- | --- | --- | --- | --- |
| 100 | 0.180 | 0.186 | 0.192 | 0.157 | 0.171 | 0.109 |
| 300 | 0.273 | 0.287 | 0.289 | 0.242 | 0.255 | 0.170 |
| 600 | 0.377 | 0.364 | 0.398 | 0.339 | 0.383 | 0.265 |

### Third-order force constants

Each atom of the primitive cell was moved by ±0.03 Å along each axis, together with each atom within 5.89 Å of it, in a supercell of 192 atoms. That took 39,240 supercells. From the force F on a third atom, Φ = −[F(+,+) − F(+,−) − F(−,+) + F(−,−)]/(4h²), where h is the step. The constants were kept for the 24,468 ordered sets of three atoms, the first in the primitive cell, that all lie within that range of one another. They should not depend on the order of the three, and averaging over the orders changed them by 2.57%. They should also sum to zero over any one atom, since moving the whole crystal costs nothing. The cut-off breaks that rule slightly, and restoring it changed them by 1.88%.

### Widths

A mode decays into two others, or merges with one, at a rate given by the golden rule, and its width is that rate over 2π. The sum runs over a mesh of 264 wave vectors, of which 78 are distinct, with tetrahedra for the conservation of energy. Natural isotopes add a width that doesn't depend on temperature. Widths here are full widths in THz, and a lifetime is τ = 1/(2π × width). These are the optical modes at Γ. The rule fails for a mode that is wider than its frequency, and overstates the isotopes' width in a flat branch.

| Mode | THz | Width at 100 K | 300 K | 600 K | From isotopes | Lifetime at 300 K (ps) |
| --- | --- | --- | --- | --- | --- | --- |
| 4 | 1.13 | 0.0058 | 0.0211 | 0.0430 | 0.0000 | 7.54 |
| 5 | 1.23 | 0.0226 | 0.0865 | 0.1774 | 0.0000 | 1.84 |
| 6 | 1.27 | 0.0062 | 0.0227 | 0.0464 | 0.0000 | 7.00 |
| 7 | 1.27 | 0.0079 | 0.0305 | 0.0628 | 0.0000 | 5.21 |
| 8 | 1.57 | 0.0212 | 0.0799 | 0.1635 | 0.0001 | 1.99 |
| 9 | 1.76 | 0.0186 | 0.0663 | 0.1351 | 0.0001 | 2.40 |
| 10 | 1.78 | 0.0136 | 0.0486 | 0.0991 | 0.0002 | 3.26 |
| 11 | 1.98 | 0.0292 | 0.1207 | 0.2495 | 0.0002 | 1.32 |
| 12 | 2.04 | 0.0095 | 0.0359 | 0.0736 | 0.0002 | 4.41 |
| 13 | 2.11 | 0.0079 | 0.0296 | 0.0607 | 0.0001 | 5.35 |
| 14 | 2.23 | 0.0066 | 0.0256 | 0.0527 | 0.0001 | 6.18 |
| 15 | 2.26 | 0.0106 | 0.0405 | 0.0831 | 0.0002 | 3.91 |
| 16 | 2.27 | 0.0232 | 0.0860 | 0.1758 | 0.0003 | 1.84 |
| 17 | 2.35 | 0.0122 | 0.0441 | 0.0900 | 0.0002 | 3.59 |
| 18 | 2.43 | 0.0302 | 0.1100 | 0.2243 | 0.0004 | 1.44 |
| 19 | 2.62 | 0.0168 | 0.0602 | 0.1227 | 0.0002 | 2.64 |
| 20 | 2.63 | 0.0201 | 0.0888 | 0.1863 | 0.0004 | 1.79 |
| 21 | 2.83 | 0.0141 | 0.0521 | 0.1065 | 0.0003 | 3.04 |
| 22 | 3.03 | 0.0127 | 0.0465 | 0.0951 | 0.0008 | 3.36 |
| 23 | 3.11 | 0.0180 | 0.0643 | 0.1313 | 0.0007 | 2.45 |
| 24 | 3.25 | 0.0167 | 0.0607 | 0.1241 | 0.0020 | 2.54 |
| 25 | 3.33 | 0.0171 | 0.0624 | 0.1278 | 0.0015 | 2.49 |
| 26 | 3.37 | 0.0131 | 0.0430 | 0.0870 | 0.0001 | 3.69 |
| 27 | 3.50 | 0.0217 | 0.0738 | 0.1498 | 0.0005 | 2.14 |
| 28 | 3.61 | 0.0485 | 0.1787 | 0.3653 | 0.0018 | 0.882 |
| 29 | 3.64 | 0.0135 | 0.0446 | 0.0902 | 0.0002 | 3.56 |
| 30 | 3.67 | 0.0217 | 0.0752 | 0.1530 | 0.0008 | 2.09 |
| 31 | 3.73 | 0.0461 | 0.1528 | 0.3093 | 0.0007 | 1.04 |
| 32 | 3.76 | 0.0466 | 0.1587 | 0.3219 | 0.0019 | 0.991 |
| 33 | 3.76 | 0.0345 | 0.1129 | 0.2281 | 0.0013 | 1.39 |
| 34 | 3.94 | 0.0416 | 0.1377 | 0.2784 | 0.0014 | 1.14 |
| 35 | 4.10 | 0.0307 | 0.0962 | 0.1938 | 0.0016 | 1.63 |
| 36 | 4.20 | 0.0319 | 0.1042 | 0.2107 | 0.0030 | 1.48 |
| 37 | 4.26 | 0.0339 | 0.1035 | 0.2076 | 0.0020 | 1.51 |
| 38 | 4.33 | 0.0333 | 0.1119 | 0.2276 | 0.0014 | 1.41 |
| 39 | 4.44 | 0.0382 | 0.1153 | 0.2313 | 0.0012 | 1.37 |
| 40 | 4.46 | 0.0310 | 0.1011 | 0.2046 | 0.0008 | 1.56 |
| 41 | 4.56 | 0.0337 | 0.1060 | 0.2137 | 0.0025 | 1.47 |
| 42 | 4.70 | 0.0434 | 0.1301 | 0.2607 | 0.0019 | 1.21 |
| 43 | 4.83 | 0.0375 | 0.1291 | 0.2632 | 0.0056 | 1.18 |
| 44 | 4.86 | 0.0468 | 0.1569 | 0.3188 | 0.0039 | 0.990 |
| 45 | 4.87 | 0.0333 | 0.1128 | 0.2296 | 0.0055 | 1.35 |
| 46 | 4.95 | 0.0622 | 0.1916 | 0.3854 | 0.0044 | 0.812 |
| 47 | 4.97 | 0.0582 | 0.1760 | 0.3534 | 0.0036 | 0.886 |
| 48 | 5.15 | 0.0306 | 0.0887 | 0.1771 | 0.0011 | 1.77 |
| 49 | 5.19 | 0.0362 | 0.1072 | 0.2147 | 0.0036 | 1.44 |
| 50 | 5.21 | 0.0354 | 0.1062 | 0.2130 | 0.0030 | 1.46 |
| 51 | 5.43 | 0.0695 | 0.1962 | 0.3906 | 0.0087 | 0.777 |
| 52 | 5.48 | 0.1423 | 0.3989 | 0.7931 | 0.0055 | 0.394 |
| 53 | 5.67 | 0.0537 | 0.1605 | 0.3224 | 0.0035 | 0.970 |
| 54 | 5.77 | 0.1103 | 0.3238 | 0.6486 | 0.0039 | 0.486 |
| 55 | 5.88 | 0.0882 | 0.2559 | 0.5122 | 0.0008 | 0.620 |
| 56 | 6.08 | 0.0358 | 0.0977 | 0.1937 | 0.0593 | 1.01 |
| 57 | 6.16 | 0.0943 | 0.2519 | 0.4978 | 0.0039 | 0.622 |
| 58 | 6.58 | 0.0626 | 0.1660 | 0.3280 | 0.0000 | 0.959 |
| 59 | 6.77 | 0.1163 | 0.3585 | 0.7226 | 0.0158 | 0.425 |
| 60 | 6.88 | 0.0980 | 0.3266 | 0.6651 | 0.0024 | 0.484 |
| 61 | 7.00 | 0.0667 | 0.1783 | 0.3527 | 0.0673 | 0.648 |
| 62 | 7.57 | 0.1261 | 0.3402 | 0.6745 | 0.0033 | 0.463 |
| 63 | 7.63 | 0.0984 | 0.2682 | 0.5322 | 0.0026 | 0.588 |
| 64 | 8.67 | 0.0591 | 0.1736 | 0.3479 | 0.1466 | 0.497 |
| 65 | 8.75 | 0.1711 | 0.4364 | 0.8582 | 0.0844 | 0.306 |
| 66 | 9.29 | 0.1211 | 0.2888 | 0.5625 | 0.0412 | 0.482 |
| 67 | 9.76 | 0.1767 | 0.4158 | 0.8080 | 0.0088 | 0.375 |
| 68 | 9.89 | 0.1508 | 0.3608 | 0.7029 | 0.0052 | 0.435 |
| 69 | 9.94 | 0.0375 | 0.0842 | 0.1627 | 0.2820 | 0.435 |
| 70 | 10.54 | 0.0307 | 0.0706 | 0.1365 | 0.0000 | 2.26 |
| 71 | 11.68 | 0.0419 | 0.0881 | 0.1682 | 0.0511 | 1.14 |
| 72 | 12.00 | 0.0679 | 0.1454 | 0.2782 | 0.0005 | 1.09 |

Over the whole mesh at 300 K, with the branches numbered by frequency and the means weighted by heat capacity:

| Branch | Mean THz | Heat capacity (kJ/(m³ K)) | Mean speed (km/s) | Mean width (THz) | Particle conductivity (mW/(m K)) |
| --- | --- | --- | --- | --- | --- |
| 1 | 1.25 | 31.7 | 0.741 | 0.0357 | 138.7 |
| 2 | 1.47 | 31.6 | 1.010 | 0.0375 | 157.6 |
| 3 | 1.59 | 31.6 | 0.837 | 0.0374 | 116.9 |
| 4 | 1.67 | 31.7 | 0.810 | 0.0425 | 62.7 |
| 5 | 1.79 | 31.7 | 0.766 | 0.0432 | 75.4 |
| 6 | 1.89 | 31.7 | 0.639 | 0.0490 | 23.0 |
| 7 | 1.99 | 31.6 | 0.569 | 0.0477 | 16.8 |
| 8 | 2.09 | 31.6 | 0.621 | 0.0451 | 19.9 |
| 9 | 2.16 | 31.6 | 0.533 | 0.0438 | 18.2 |
| 10 | 2.24 | 31.6 | 0.564 | 0.0455 | 14.3 |
| 11 | 2.32 | 31.5 | 0.545 | 0.0512 | 15.9 |
| 12 | 2.39 | 31.5 | 0.527 | 0.0545 | 12.8 |
| 13 | 2.47 | 31.5 | 0.554 | 0.0542 | 13.6 |
| 14 | 2.55 | 31.5 | 0.495 | 0.0547 | 11.5 |
| 15 | 2.63 | 31.4 | 0.451 | 0.0561 | 9.3 |
| 16 | 2.71 | 31.4 | 0.518 | 0.0566 | 12.3 |
| 17 | 2.78 | 31.4 | 0.416 | 0.0606 | 8.0 |
| 18 | 2.86 | 31.4 | 0.464 | 0.0599 | 9.0 |
| 19 | 2.93 | 31.3 | 0.410 | 0.0572 | 7.2 |
| 20 | 3.01 | 31.3 | 0.454 | 0.0663 | 7.5 |
| 21 | 3.08 | 31.3 | 0.374 | 0.0673 | 5.1 |
| 22 | 3.17 | 31.2 | 0.322 | 0.0690 | 3.8 |
| 23 | 3.24 | 31.2 | 0.250 | 0.0671 | 2.3 |
| 24 | 3.29 | 31.2 | 0.271 | 0.0712 | 2.7 |
| 25 | 3.38 | 31.1 | 0.331 | 0.0740 | 3.2 |
| 26 | 3.46 | 31.1 | 0.329 | 0.0739 | 3.9 |
| 27 | 3.54 | 31.1 | 0.315 | 0.0838 | 3.2 |
| 28 | 3.59 | 31.0 | 0.300 | 0.0871 | 2.3 |
| 29 | 3.66 | 31.0 | 0.224 | 0.0951 | 1.3 |
| 30 | 3.73 | 31.0 | 0.242 | 0.0992 | 1.2 |
| 31 | 3.81 | 30.9 | 0.251 | 0.1072 | 1.5 |
| 32 | 3.88 | 30.9 | 0.235 | 0.1102 | 1.2 |
| 33 | 3.96 | 30.9 | 0.396 | 0.1038 | 3.9 |
| 34 | 4.06 | 30.8 | 0.286 | 0.1103 | 1.6 |
| 35 | 4.15 | 30.8 | 0.286 | 0.1083 | 1.7 |
| 36 | 4.23 | 30.7 | 0.269 | 0.1032 | 1.6 |
| 37 | 4.30 | 30.7 | 0.302 | 0.1072 | 1.7 |
| 38 | 4.35 | 30.6 | 0.228 | 0.1075 | 1.0 |
| 39 | 4.41 | 30.6 | 0.272 | 0.1108 | 1.3 |
| 40 | 4.47 | 30.6 | 0.278 | 0.1107 | 1.4 |
| 41 | 4.56 | 30.5 | 0.293 | 0.1072 | 1.7 |
| 42 | 4.67 | 30.5 | 0.309 | 0.1159 | 1.6 |
| 43 | 4.78 | 30.4 | 0.223 | 0.1353 | 0.8 |
| 44 | 4.85 | 30.4 | 0.132 | 0.1360 | 0.3 |
| 45 | 4.90 | 30.3 | 0.186 | 0.1383 | 0.5 |
| 46 | 4.98 | 30.3 | 0.167 | 0.1320 | 0.4 |
| 47 | 5.04 | 30.2 | 0.183 | 0.1365 | 0.5 |
| 48 | 5.14 | 30.2 | 0.321 | 0.1420 | 1.7 |
| 49 | 5.25 | 30.1 | 0.204 | 0.1473 | 0.6 |
| 50 | 5.38 | 30.0 | 0.415 | 0.1450 | 3.8 |
| 51 | 5.49 | 29.9 | 0.335 | 0.1888 | 2.0 |
| 52 | 5.61 | 29.8 | 0.236 | 0.2557 | 0.5 |
| 53 | 5.69 | 29.8 | 0.203 | 0.2156 | 0.4 |
| 54 | 5.89 | 29.6 | 0.351 | 0.2662 | 1.3 |
| 55 | 6.03 | 29.5 | 0.336 | 0.1906 | 1.3 |
| 56 | 6.18 | 29.4 | 0.207 | 0.3056 | 0.3 |
| 57 | 6.29 | 29.3 | 0.347 | 0.2906 | 1.2 |
| 58 | 6.47 | 29.2 | 0.247 | 0.2413 | 0.5 |
| 59 | 6.74 | 29.0 | 0.376 | 0.3146 | 1.1 |
| 60 | 6.94 | 28.8 | 0.311 | 0.2940 | 0.7 |
| 61 | 7.05 | 28.7 | 0.179 | 0.2598 | 0.4 |
| 62 | 7.66 | 28.2 | 0.569 | 0.2780 | 2.3 |
| 63 | 7.99 | 27.9 | 0.413 | 0.3335 | 1.2 |
| 64 | 8.82 | 27.1 | 0.324 | 0.3115 | 1.1 |
| 65 | 8.91 | 27.0 | 0.525 | 0.3207 | 2.2 |
| 66 | 9.23 | 26.7 | 0.436 | 0.3597 | 1.0 |
| 67 | 9.85 | 26.0 | 0.375 | 0.4656 | 0.9 |
| 68 | 10.01 | 25.9 | 0.197 | 0.3953 | 0.3 |
| 69 | 10.25 | 25.6 | 0.325 | 0.4196 | 0.5 |
| 70 | 10.51 | 25.3 | 0.075 | 0.4606 | 0.0 |
| 71 | 11.61 | 24.1 | 0.308 | 0.1849 | 1.3 |
| 72 | 11.85 | 23.8 | 0.308 | 0.1949 | 0.8 |

The heat capacity comes to 2.16 MJ/(m³ K), and the last column to 0.830 W/(m K). The mean mode moves at 0.38 km/s and has a width of 0.14 THz, against a mean spacing between branches of 12.00/72 = 0.17 THz. Weighted by the particle conductivity, the median speed is 1.73 km/s, the median lifetime 6.6 ps and the median mean free path 11 nm.

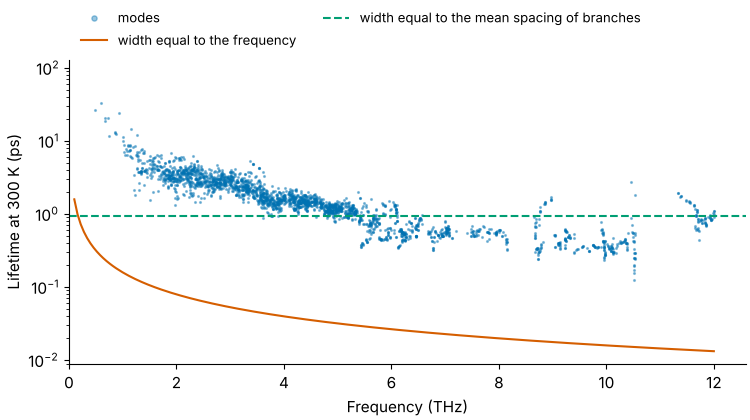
The lifetimes at 300 K of 2,500 modes of F1, picked at random from the mesh's distinct wave vectors. Modes below the dashed line overlap their neighbours, as do some above it where branches crowd. Below the solid line a mode would hardly oscillate, and none of those drawn lies there.

### The conductivity

Conductivities are in W/(m K). x, y and z are the Cartesian axes in which the conventional cell's unit vectors are a = (−1.000, 0.000, 0.001), b = (0.000, 1.000, 0.000), c = (0.082, 0.000, −0.997).

| T (K) | xx | yy | zz | yz | xz | xy | Mean as particles | Mean between branches | Mean in total | Width ÷ frequency, capped at 100%, mean by heat capacity |
| --- | --- | --- | --- | --- | --- | --- | --- | --- | --- | --- |
| 50 | 7.407 | 12.031 | 5.157 | 0.000 | 0.107 | 0.000 | 8.167 | 0.031 | 8.198 | 0.3% |
| 100 | 2.585 | 4.498 | 1.797 | 0.000 | 0.029 | 0.000 | 2.853 | 0.107 | 2.960 | 0.8% |
| 150 | 1.647 | 2.910 | 1.165 | 0.000 | 0.018 | 0.000 | 1.748 | 0.159 | 1.907 | 1.3% |
| 200 | 1.256 | 2.226 | 0.909 | 0.000 | 0.014 | 0.000 | 1.272 | 0.192 | 1.464 | 1.7% |
| 300 | 0.906 | 1.593 | 0.688 | 0.000 | 0.011 | 0.000 | 0.830 | 0.232 | 1.062 | 2.6% |
| 400 | 0.743 | 1.289 | 0.589 | 0.000 | 0.010 | 0.000 | 0.618 | 0.255 | 0.873 | 3.5% |
| 500 | 0.648 | 1.109 | 0.534 | 0.000 | 0.009 | 0.000 | 0.493 | 0.270 | 0.764 | 4.4% |
| 600 | 0.587 | 0.989 | 0.499 | 0.000 | 0.009 | 0.000 | 0.410 | 0.281 | 0.692 | 5.3% |
| 750 | 0.527 | 0.870 | 0.466 | 0.000 | 0.009 | 0.000 | 0.328 | 0.293 | 0.621 | 6.7% |
| 900 | 0.488 | 0.789 | 0.444 | 0.000 | 0.009 | 0.000 | 0.273 | 0.301 | 0.574 | 8.0% |

At 300 K the principal values are 0.687, 0.906 and 1.59, and the terms between branches give 22% of the mean. From 300 to 600 K the mean goes as T to the power −0.62, where particles with a classical heat capacity would give −1. The value at 50 K hangs on few modes, and is the least sure.

With the heat capacity C, the mean conductivity gives the diffusivity κ/C, which sets how fast a change of temperature spreads, and the effusivity √(κC), which sets how much heat a surface takes up.

| T (K) | κ (W/(m K)) | C (MJ/(m³ K)) | Diffusivity (mm²/s) | Effusivity (W √s/(m² K)) |
| --- | --- | --- | --- | --- |
| 100 | 2.96 | 1.52 | 1.95 | 2120 |
| 300 | 1.06 | 2.16 | 0.491 | 1520 |
| 600 | 0.692 | 2.26 | 0.306 | 1250 |

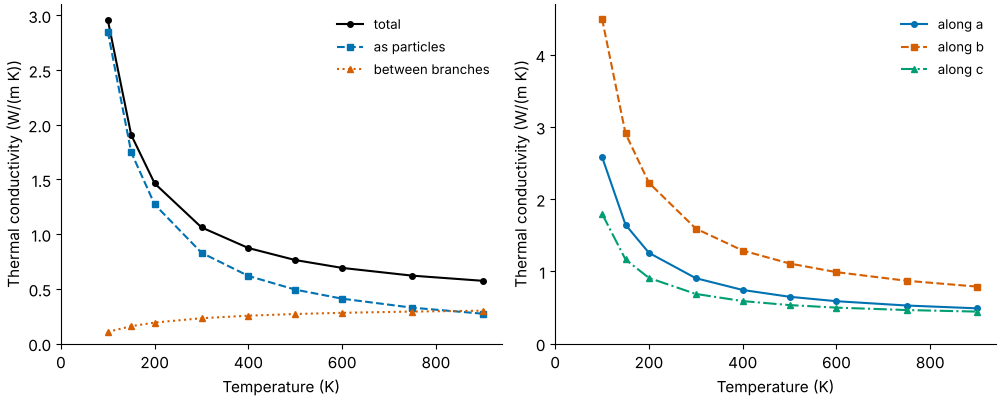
The lattice's thermal conductivity of F1, from the first run (on a mesh, with Lorentzian lines), as the mean over directions with its two parts (left), and in total along the conventional cell's axes (right).

### Which phonons carry it

| Frequency (THz) | Particle conductivity at 300 K (mW/(m K)) |
| --- | --- |
| 0.00 to 0.60 | 79.5 |
| 0.60 to 1.20 | 295.8 |
| 1.20 to 1.80 | 192.4 |
| 1.80 to 2.40 | 114.1 |
| 2.40 to 3.00 | 67.6 |
| 3.00 to 3.60 | 26.6 |
| 3.60 to 4.20 | 13.7 |
| 4.20 to 4.80 | 10.7 |
| 4.80 to 5.40 | 5.4 |
| 5.40 to 6.00 | 7.4 |
| 6.00 to 6.60 | 3.0 |
| 6.60 to 7.20 | 2.2 |
| 7.20 to 7.80 | 2.3 |
| 7.80 to 8.40 | 1.3 |
| 8.40 to 9.00 | 2.1 |
| 9.00 to 9.60 | 2.5 |
| 9.60 to 10.20 | 1.2 |
| 10.20 to 10.80 | 0.3 |
| 10.80 to 11.40 | 0.1 |
| 11.40 to 12.00 | 1.9 |

| Mean free path up to (nm) | Share of the particle conductivity |
| --- | --- |
| 0.24 | 0.6% |
| 0.48 | 3.1% |
| 0.96 | 7.2% |
| 1.9 | 15.1% |
| 3.9 | 30.1% |
| 7.7 | 39.8% |
| 15 | 57.4% |
| 31 | 71.5% |
| 62 | 87.8% |

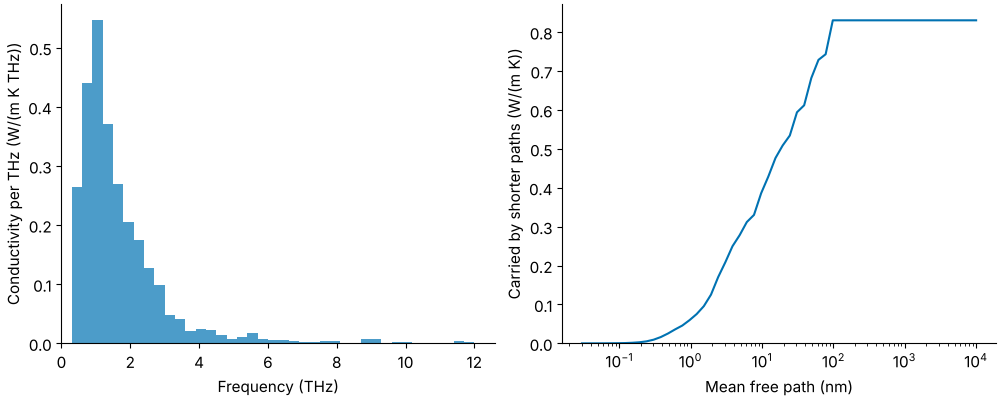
Which phonons of F1 carry the particle part of the conductivity at 300 K, by frequency (left) and accumulated over mean free path (right). Half of it comes from under 1.3 THz, and half from paths shorter than 11 nm.

Walls a distance L apart add a rate of about v/L to each mode. This is the mean conductivity with them, taking the terms between branches as unchanged, beside that of an isotopically pure crystal.

| T (K) | Large crystal | L = 10 nm | L = 30 nm | L = 100 nm | L = 1,000 nm | No isotopes |
| --- | --- | --- | --- | --- | --- | --- |
| 100 | 2.96 | 0.842 | 1.33 | 1.92 | 2.73 | 2.99 |
| 300 | 1.06 | 0.637 | 0.788 | 0.927 | 1.04 | 1.07 |
| 600 | 0.692 | 0.532 | 0.601 | 0.653 | 0.687 | 0.693 |

### Convergence

At 300 K, as means over directions in W/(m K):

| Run | Wave vectors | Range of the constants (Å) | As particles | Between branches | Total |
| --- | --- | --- | --- | --- | --- |
| Main | 264 | 5.89 | 0.830 | 0.232 | 1.062 |
| Coarser mesh | 108 | 5.89 | 0.649 | 0.238 | 0.888 |
| Coarser mesh and shorter range | 108 | 4.83 | 0.668 | 0.238 | 0.907 |

The runs' differences give an error bar on the mean at 300 K. Where the finer mesh gives more, what a mesh misses is taken to go as its spacing.

| Source | Arithmetic | Change (W/(m K)) |
| --- | --- | --- |
| Mesh, carried on to an endless one | (1.062 − 0.888)/(∛(264/108) − 1) | 0.501 |
| Range of the constants | 0.907 − 0.888 | 0.019 |

The root of the sum of their squares is 0.501 W/(m K).

A finite mesh misses the longest sound waves, and relaxation times treat collisions that keep the crystal momentum as if they resisted the flow. Both tend to make the value too low, and leaving out four-phonon scattering and defects makes it too high.

## The polymorph's values

At 300 K the mean is 1.1 ± 0.5 W/(m K). That bar is the mean's alone, and covers the mesh and the range of the third-order constants, but those constants weren't tested against DFT for F1. It doesn't cover the harmonic supercell's size, four-phonon scattering, the shift of frequencies with temperature or defects, which may matter more.

At 300 K F1 conducts 0.906, 1.59 and 0.688 W/(m K) along its conventional axes a, b and c. Half of its particle part comes from mean free paths under 11 nm, and grains of 30 nm would bring the mean down to 0.788 W/(m K).

In F1 a coarser mesh changes the value at 300 K by −16%, so it isn't converged to better than that. This is the lattice's part alone. If it is a metal, as in the DFT that relaxed it, the electrons carry heat too and scatter the phonons, and both are left out. The values are for a perfect crystal, and assume that the phase survives at each temperature.


